# The vibrations of K7Na7Tl7Ag7Hg8O18

The nominal charges in K7Na7Tl7Ag7Hg8O18 are K +1, Na +1, Tl +1, Ag +1, Hg +1 and O -2. These are the harmonic vibrations of its low states, in a learned interatomic potential.

## S1, at 0.0 meV/atom

Harmonic phonons, in a supercell of 54 atoms: the mean frequency is 5.63 THz and the highest 19.06 THz.
At the few wave vectors tested for instability, no mode lies below 0.3i THz.
The zero-point energy is 34.9 meV/atom. The vibrational free energy is -29.4 meV/atom at 300 K and -354.6 at 900 K, with entropies of 4.44 and 7.61 k per atom.

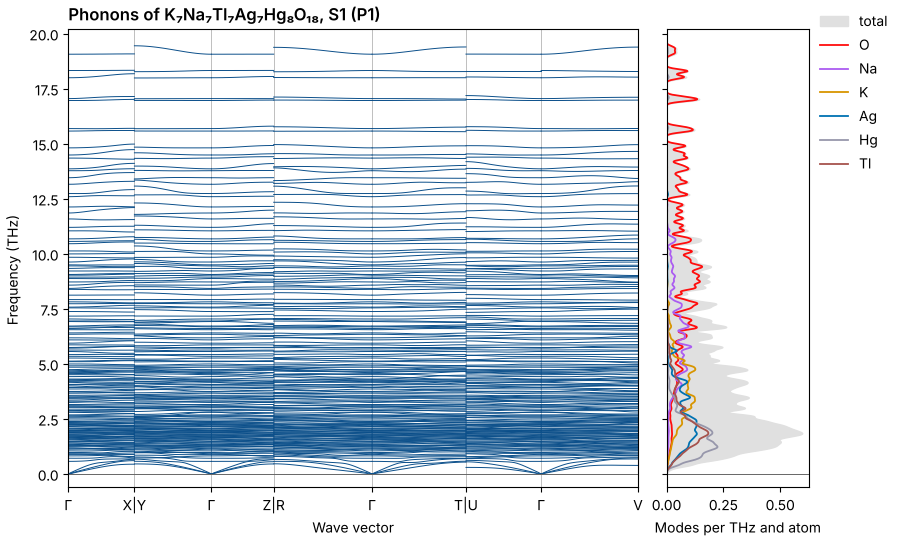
The phonon dispersion of S1, the lowest state, and its density of states by element, from finite displacements in a supercell of 432 atoms in the learned potential, with no splitting of longitudinal and transverse optical modes at Γ. No branch is imaginary. The top tenth of the frequency range, which ends near 19.4 THz, is 92% O by kinetic energy, and the lowest 15% of the modes are 47% Hg, 24% Tl and 20% Ag.

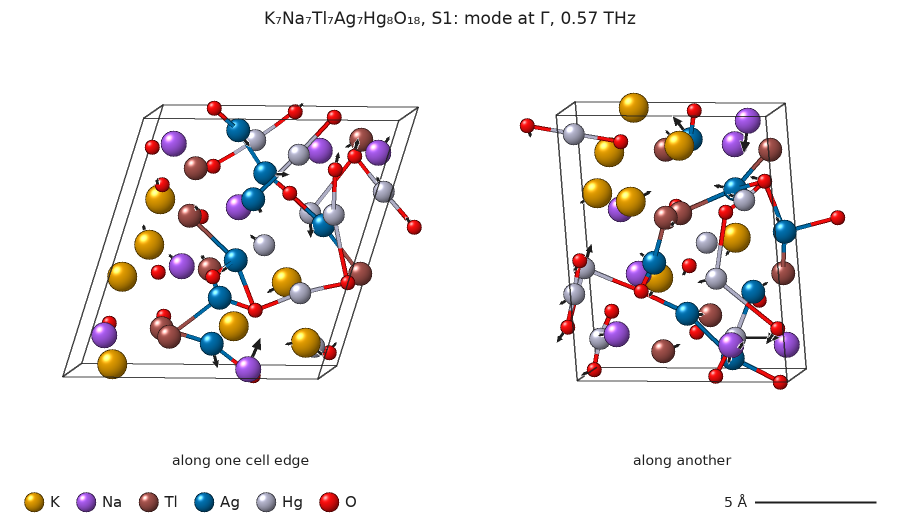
The lowest optical mode at Γ, in S1: 0.57 THz (19 cm⁻¹). By kinetic energy it is 66% Hg and 20% Ag. The arrows give the atoms' displacements, much enlarged and seen along two edges of the cell. Those under 15% of the largest are left out.

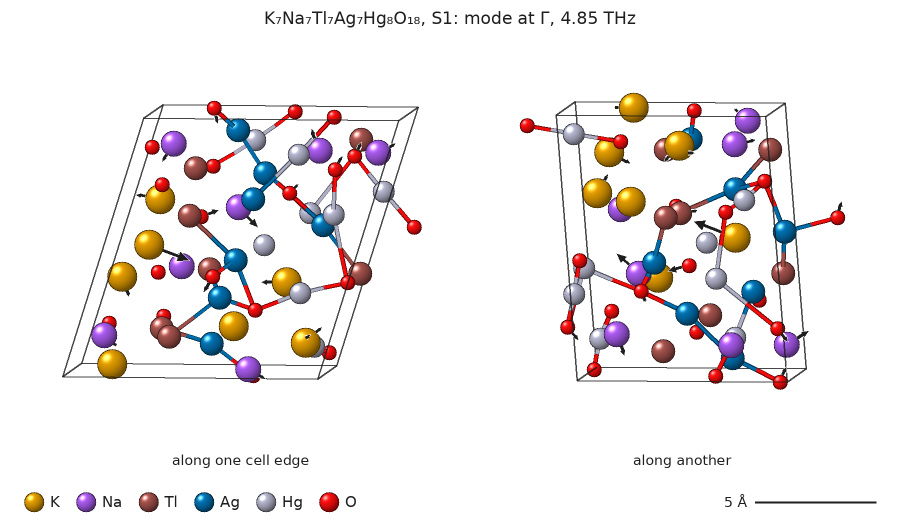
The mode at Γ in which K carries most of the motion, in S1: 4.85 THz (162 cm⁻¹). By kinetic energy it is 56% K, 16% Na and 12% O. The arrows give the atoms' displacements, much enlarged and seen along two edges of the cell. Those under 15% of the largest are left out.

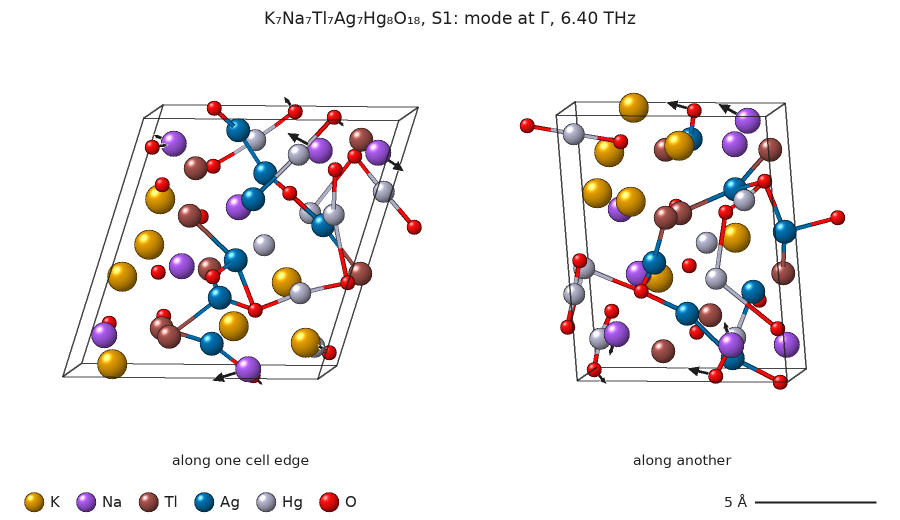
The mode at Γ in which Na carries most of the motion, in S1: 6.40 THz (214 cm⁻¹). By kinetic energy it is 72% Na and 18% O. The arrows give the atoms' displacements, much enlarged and seen along two edges of the cell. Those under 15% of the largest are left out.

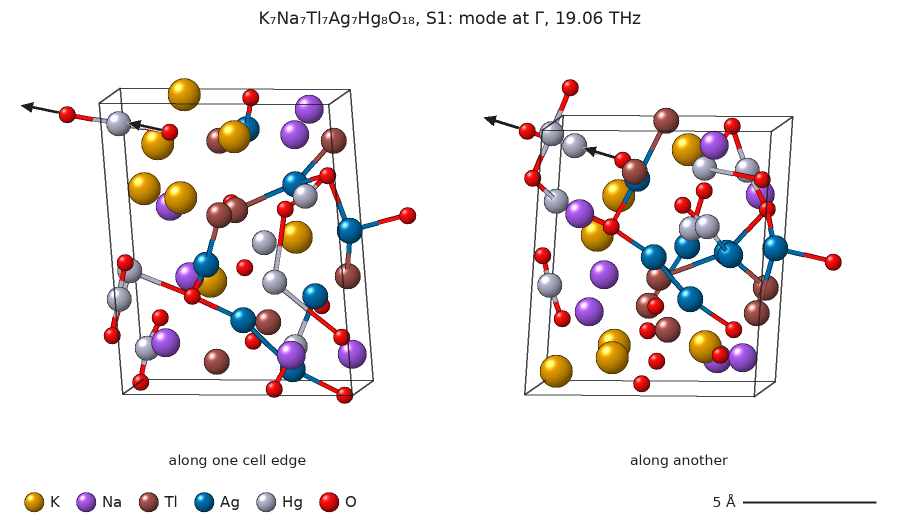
The highest mode at Γ, in S1: 19.06 THz (636 cm⁻¹). By kinetic energy it is 88% O and 12% Hg. The arrows give the atoms' displacements, much enlarged and seen along two edges of the cell. Those under 15% of the largest are left out.

## S10, at +4.8 meV/atom

Harmonic phonons, in a supercell of 54 atoms: the mean frequency is 5.51 THz and the highest 19.50 THz.
At the few wave vectors tested for instability, no mode lies below 0.3i THz.
The zero-point energy is 34.2 meV/atom. The vibrational free energy is -29.2 meV/atom at 300 K and -353.2 at 900 K, with entropies of 4.41 and 7.59 k per atom.

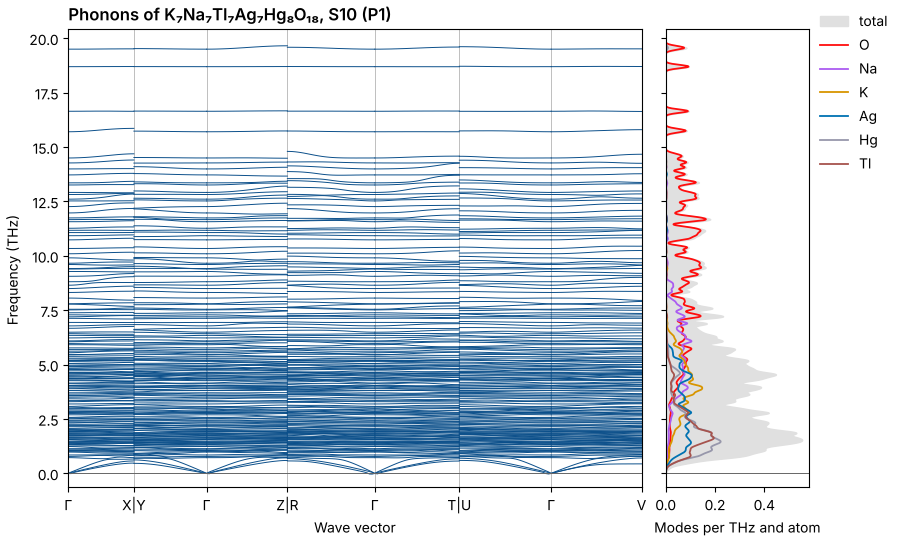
The phonon dispersion of S10, at +4.8 meV/atom, and its density of states by element, from finite displacements in a supercell of 432 atoms in the learned potential, with no splitting of longitudinal and transverse optical modes at Γ. No branch is imaginary by more than 0.1i THz. The top tenth of the frequency range, which ends near 19.7 THz, is 94% O by kinetic energy, and the lowest 15% of the modes are 42% Hg, 30% Tl and 18% Ag.

## S15, at +5.1 meV/atom

Harmonic phonons, in a supercell of 54 atoms: the mean frequency is 5.59 THz and the highest 18.89 THz.
This small supercell only interpolates most wave vectors, so imaginary modes in it are weak evidence of instability. They came out at q = (0.5, 0.5, 0), 0.89i THz (its cell is too large to follow); q = (0.5, 0, 0.5), 0.86i THz (its cell is too large to follow); q = (0.5, 0.5, 0.5), 0.79i THz (its cell is too large to follow); q = (0.5, 0, 0), 0.73i THz (its cell is too large to follow).
On the mesh, 0.3% of the modes came out below 0.3i THz. Imaginary modes count as real in what follows.
The zero-point energy is 34.7 meV/atom. The vibrational free energy is -30.8 meV/atom at 300 K and -358.8 at 900 K, with entropies of 4.50 and 7.66 k per atom.

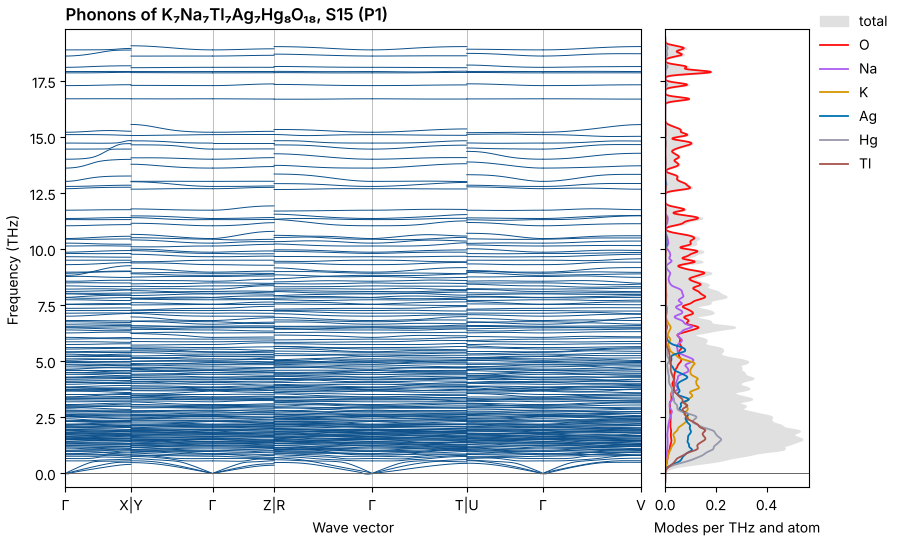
The phonon dispersion of S15, at +5.1 meV/atom, and its density of states by element, from finite displacements in a supercell of 432 atoms in the learned potential, with no splitting of longitudinal and transverse optical modes at Γ. No branch is imaginary by more than 0.1i THz. The search's smaller supercell had given 0.89i THz at q = (0.5, 0.5, 0), which this one doesn't bear out. The top tenth of the frequency range, which ends near 19.1 THz, is 93% O by kinetic energy, and the lowest 15% of the modes are 42% Hg, 25% Tl and 22% Ag.
